# Photoelasticity: Sm4Au3Br11, polymorph S6

The nominal charges in Sm4Au3Br11 are Sm +2, Au +1 and Br -1.

The modes are from r²SCAN+rVV10, and the response to a field from HSE06, in our DFT code. The log of the vibrations tells of the spins and the 4f electrons.

A strain changes the refractive indices. The photoelastic tensor p is the slope of the inverse of ε∞ against the strain.

The relaxed cell was strained in each of the six ways, in both senses, with the atoms held at their fractional places. The stress in GPa, positive in tension, and the forces in eV/Å are from r²SCAN+rVV10 on a mesh of 5×4×2 k-points. ε∞ is from HSE06 on a mesh of 3×3×1. Shears are engineering strains, and tensors are listed as xx, yy, zz, yz, xz and xy. Our DFT code returned:

```
strain xx +1%
stress 0.9194 0.4322 0.3119 -0.0276 -0.0184 -0.0269
ε∞ 5.463261 5.807413 4.602360 -0.092546 -0.174917 -0.116137
Br1 -0.07102 0.00178 -0.01349
Br2 -0.07155 0.00220 -0.01318
Br3 -0.07065 0.00976 -0.00147
Br4 0.07065 -0.00976 0.00147
Br5 -0.06128 0.01651 -0.04252
Br6 0.06128 -0.01651 0.04252
Br7 0.10352 0.00264 0.02524
Br8 -0.10352 -0.00264 -0.02524
Br9 -0.07016 0.00621 0.01278
Br10 0.07016 -0.00621 -0.01278
Br11 0.06080 0.00735 -0.01207
Br12 -0.06080 -0.00735 0.01207
Br13 -0.07178 -0.00089 0.00016
Br14 -0.11411 -0.00136 -0.01845
Br15 0.06900 0.00213 -0.00582
Br16 0.10964 0.00101 0.01914
Br17 0.07102 -0.00178 0.01349
Br18 0.07155 -0.00220 0.01318
Br19 -0.06900 -0.00213 0.00582
Br20 -0.10964 -0.00101 -0.01914
Br21 0.07178 0.00089 -0.00016
Br22 0.11411 0.00136 0.01845
Sm1 -0.04564 -0.00448 -0.03334
Sm2 0.04564 0.00448 0.03334
Sm3 0.04737 0.00456 0.03009
Sm4 -0.04737 -0.00456 -0.03009
Sm5 0.01892 -0.00738 0.00966
Sm6 0.01651 0.01928 -0.00720
Sm7 -0.01651 -0.01928 0.00720
Sm8 -0.01892 0.00738 -0.00966
Au1 -0.07686 -0.08319 -0.00220
Au2 -0.08539 0.03551 0.01201
Au3 0.06717 0.02137 -0.07230
Au4 0.07686 0.08319 0.00220
Au5 0.08539 -0.03551 -0.01201
Au6 -0.06717 -0.02137 0.07230

strain xx -1%
stress -0.9970 -0.4792 -0.3435 0.0312 0.0217 0.0326
ε∞ 5.429119 5.883229 4.653580 -0.093274 -0.161644 -0.141102
Br1 0.07386 -0.00237 0.01329
Br2 0.07444 -0.00257 0.01281
Br3 0.07409 -0.00803 0.00296
Br4 -0.07409 0.00803 -0.00296
Br5 0.06431 -0.01774 0.04547
Br6 -0.06431 0.01774 -0.04547
Br7 -0.10963 -0.00107 -0.02506
Br8 0.10963 0.00107 0.02506
Br9 0.07442 -0.00691 -0.01380
Br10 -0.07442 0.00691 0.01380
Br11 -0.06371 -0.00730 0.01342
Br12 0.06371 0.00730 -0.01342
Br13 0.07599 0.00042 -0.00276
Br14 0.12021 -0.00062 0.02042
Br15 -0.07329 -0.00113 0.00822
Br16 -0.11560 -0.00020 -0.02133
Br17 -0.07386 0.00237 -0.01329
Br18 -0.07444 0.00257 -0.01281
Br19 0.07329 0.00113 -0.00822
Br20 0.11560 0.00020 0.02133
Br21 -0.07599 -0.00042 0.00276
Br22 -0.12021 0.00062 -0.02042
Sm1 0.04944 0.00389 0.03677
Sm2 -0.04944 -0.00389 -0.03677
Sm3 -0.05012 -0.00396 -0.03409
Sm4 0.05012 0.00396 0.03409
Sm5 -0.01655 0.00822 -0.00605
Sm6 -0.01764 -0.01918 0.01064
Sm7 0.01764 0.01918 -0.01064
Sm8 0.01655 -0.00822 0.00605
Au1 0.08595 0.09392 0.00375
Au2 0.09914 -0.03607 -0.01741
Au3 -0.07093 -0.01991 0.07918
Au4 -0.08595 -0.09392 -0.00375
Au5 -0.09914 0.03607 0.01741
Au6 0.07093 0.01991 -0.07918

strain yy +1%
stress 0.4356 0.9075 0.3615 -0.0119 -0.0218 0.0542
ε∞ 5.436716 5.789975 4.603960 -0.093441 -0.169138 -0.139634
Br1 -0.03399 -0.01840 -0.00625
Br2 -0.03440 -0.01898 -0.00799
Br3 -0.06495 -0.03912 0.01572
Br4 0.06495 0.03912 -0.01572
Br5 -0.04520 -0.02093 -0.03394
Br6 0.04520 0.02093 0.03394
Br7 0.06705 0.02380 0.02633
Br8 -0.06705 -0.02380 -0.02633
Br9 -0.03877 -0.01386 0.00847
Br10 0.03877 0.01386 -0.00847
Br11 0.04052 0.02533 -0.00654
Br12 -0.04052 -0.02533 0.00654
Br13 -0.03802 -0.01795 -0.00722
Br14 -0.07819 -0.02953 -0.02536
Br15 0.03327 0.01406 0.00811
Br16 0.07766 0.03100 0.02398
Br17 0.03399 0.01840 0.00625
Br18 0.03440 0.01898 0.00799
Br19 -0.03327 -0.01406 -0.00811
Br20 -0.07766 -0.03100 -0.02398
Br21 0.03802 0.01795 0.00722
Br22 0.07819 0.02953 0.02536
Sm1 -0.04646 -0.00271 -0.01919
Sm2 0.04646 0.00271 0.01919
Sm3 0.04793 0.01980 0.01497
Sm4 -0.04793 -0.01980 -0.01497
Sm5 0.03320 -0.01838 0.04988
Sm6 0.00091 0.01333 -0.01613
Sm7 -0.00091 -0.01333 0.01613
Sm8 -0.03320 0.01838 -0.04988
Au1 -0.01486 -0.04297 0.00321
Au2 0.01143 0.09621 -0.00942
Au3 0.04589 0.07135 -0.05523
Au4 0.01486 0.04297 -0.00321
Au5 -0.01143 -0.09621 0.00942
Au6 -0.04589 -0.07135 0.05523

strain yy -1%
stress -0.4759 -0.9937 -0.3922 0.0134 0.0229 -0.0649
ε∞ 5.451068 5.904433 4.652553 -0.092303 -0.167582 -0.115423
Br1 0.03535 0.01968 0.00945
Br2 0.03579 0.02053 0.01113
Br3 0.06888 0.04522 -0.01728
Br4 -0.06888 -0.04522 0.01728
Br5 0.04906 0.02506 0.03643
Br6 -0.04906 -0.02506 -0.03643
Br7 -0.07312 -0.02752 -0.02583
Br8 0.07312 0.02752 0.02583
Br9 0.04314 0.01663 -0.00977
Br10 -0.04314 -0.01663 0.00977
Br11 -0.04438 -0.02860 0.00829
Br12 0.04438 0.02860 -0.00829
Br13 0.04220 0.02096 0.00480
Br14 0.08470 0.03350 0.02794
Br15 -0.03728 -0.01614 -0.00613
Br16 -0.08433 -0.03613 -0.02700
Br17 -0.03535 -0.01968 -0.00945
Br18 -0.03579 -0.02053 -0.01113
Br19 0.03728 0.01614 0.00613
Br20 0.08433 0.03613 0.02700
Br21 -0.04220 -0.02096 -0.00480
Br22 -0.08470 -0.03350 -0.02794
Sm1 0.04899 0.00346 0.02186
Sm2 -0.04899 -0.00346 -0.02186
Sm3 -0.04963 -0.02076 -0.01806
Sm4 0.04963 0.02076 0.01806
Sm5 -0.03398 0.01837 -0.04981
Sm6 -0.00210 -0.01397 0.01950
Sm7 0.00210 0.01397 -0.01950
Sm8 0.03398 -0.01837 0.04981
Au1 0.01295 0.04498 -0.00253
Au2 -0.01125 -0.10784 0.00997
Au3 -0.04803 -0.07642 0.05800
Au4 -0.01295 -0.04498 0.00253
Au5 0.01125 0.10784 -0.00997
Au6 0.04803 0.07642 -0.05800

strain zz +1%
stress 0.3134 0.3569 0.8010 -0.0099 -0.0436 0.0024
ε∞ 5.442697 5.833340 4.598032 -0.092929 -0.168858 -0.128987
Br1 -0.01803 -0.00188 -0.06557
Br2 -0.02190 -0.00428 -0.06334
Br3 -0.04679 -0.00864 0.01683
Br4 0.04679 0.00864 -0.01683
Br5 -0.01077 0.01542 -0.05291
Br6 0.01077 -0.01542 0.05291
Br7 0.03453 0.00534 0.02795
Br8 -0.03453 -0.00534 -0.02795
Br9 -0.03400 -0.00199 0.02322
Br10 0.03400 0.00199 -0.02322
Br11 0.02928 0.00439 -0.01102
Br12 -0.02928 -0.00439 0.01102
Br13 -0.04152 -0.00558 0.04609
Br14 -0.02519 -0.00320 -0.01667
Br15 0.04464 0.00754 0.00258
Br16 0.02308 0.00062 0.01821
Br17 0.01803 0.00188 0.06557
Br18 0.02190 0.00428 0.06334
Br19 -0.04464 -0.00754 -0.00258
Br20 -0.02308 -0.00062 -0.01821
Br21 0.04152 0.00558 -0.04609
Br22 0.02519 0.00320 0.01667
Sm1 0.02551 0.00623 0.03970
Sm2 -0.02551 -0.00623 -0.03970
Sm3 -0.02359 -0.00121 -0.02896
Sm4 0.02359 0.00121 0.02896
Sm5 -0.02570 -0.01327 -0.04456
Sm6 -0.03332 -0.00755 -0.04911
Sm7 0.03332 0.00755 0.04911
Sm8 0.02570 0.01327 0.04456
Au1 -0.00562 -0.03150 -0.00570
Au2 -0.01261 0.03026 0.00610
Au3 -0.01250 0.02023 -0.03824
Au4 0.00562 0.03150 0.00570
Au5 0.01261 -0.03026 -0.00610
Au6 0.01250 -0.02023 0.03824

strain zz -1%
stress -0.3419 -0.3971 -0.8837 0.0114 0.0463 -0.0045
ε∞ 5.443842 5.855696 4.657944 -0.092783 -0.167861 -0.127636
Br1 0.01952 0.00215 0.06887
Br2 0.02384 0.00495 0.06618
Br3 0.05112 0.01101 -0.01982
Br4 -0.05112 -0.01101 0.01982
Br5 0.00952 -0.01639 0.05741
Br6 -0.00952 0.01639 -0.05741
Br7 -0.03796 -0.00594 -0.02908
Br8 0.03796 0.00594 0.02908
Br9 0.03619 0.00200 -0.01933
Br10 -0.03619 -0.00200 0.01933
Br11 -0.03039 -0.00494 0.00533
Br12 0.03039 0.00494 -0.00533
Br13 0.04439 0.00633 -0.04653
Br14 0.02732 0.00306 0.01856
Br15 -0.04886 -0.00789 -0.00772
Br16 -0.02514 -0.00140 -0.02049
Br17 -0.01952 -0.00215 -0.06887
Br18 -0.02384 -0.00495 -0.06618
Br19 0.04886 0.00789 0.00772
Br20 0.02514 0.00140 0.02049
Br21 -0.04439 -0.00633 0.04653
Br22 -0.02732 -0.00306 -0.01856
Sm1 -0.02331 -0.00626 -0.03570
Sm2 0.02331 0.00626 0.03570
Sm3 0.02236 0.00075 0.02284
Sm4 -0.02236 -0.00075 -0.02284
Sm5 0.02528 0.01249 0.04866
Sm6 0.03130 0.00892 0.05415
Sm7 -0.03130 -0.00892 -0.05415
Sm8 -0.02528 -0.01249 -0.04866
Au1 0.00606 0.03331 0.00483
Au2 0.01664 -0.03378 -0.00904
Au3 0.01801 -0.02301 0.03895
Au4 -0.00606 -0.03331 -0.00483
Au5 -0.01664 0.03378 0.00904
Au6 -0.01801 0.02301 -0.03895

strain yz +2%
stress -0.0753 -0.0541 -0.0562 0.4997 0.0119 -0.0403
ε∞ 5.429030 5.829919 4.628587 -0.086638 -0.167841 -0.132586
Br1 -0.00223 -0.00217 0.00265
Br2 0.00031 -0.00492 -0.00663
Br3 0.00584 0.03657 -0.01594
Br4 -0.00584 -0.03657 0.01594
Br5 -0.01969 -0.04591 0.02877
Br6 0.01969 0.04591 -0.02877
Br7 -0.00053 0.01651 -0.00548
Br8 0.00053 -0.01651 0.00548
Br9 -0.00585 0.00883 -0.01113
Br10 0.00585 -0.00883 0.01113
Br11 -0.00591 -0.00873 -0.00337
Br12 0.00591 0.00873 0.00337
Br13 0.00935 -0.03613 -0.00729
Br14 0.00462 -0.03961 -0.00452
Br15 -0.00656 0.03846 0.01485
Br16 -0.00366 0.03707 0.00243
Br17 0.00223 0.00217 -0.00265
Br18 -0.00031 0.00492 0.00663
Br19 0.00656 -0.03846 -0.01485
Br20 0.00366 -0.03707 -0.00243
Br21 -0.00935 0.03613 0.00729
Br22 -0.00462 0.03961 0.00452
Sm1 -0.01119 -0.01727 -0.00161
Sm2 0.01119 0.01727 0.00161
Sm3 0.01271 0.00550 -0.00088
Sm4 -0.01271 -0.00550 0.00088
Sm5 -0.00195 0.06952 -0.02059
Sm6 0.00134 0.00917 -0.02330
Sm7 -0.00134 -0.00917 0.02330
Sm8 0.00195 -0.06952 0.02059
Au1 0.01244 -0.00312 -0.05469
Au2 -0.04393 -0.04207 0.05871
Au3 0.02281 -0.09217 0.06308
Au4 -0.01244 0.00312 0.05469
Au5 0.04393 0.04207 -0.05871
Au6 -0.02281 0.09217 -0.06308

strain yz -2%
stress 0.0422 -0.0034 -0.0135 -0.4947 -0.0104 0.0340
ε∞ 5.460213 5.861453 4.627010 -0.099638 -0.168968 -0.124136
Br1 0.00668 0.00458 0.00395
Br2 0.00442 0.00775 0.01336
Br3 -0.00623 -0.03495 0.01658
Br4 0.00623 0.03495 -0.01658
Br5 0.01906 0.04701 -0.02410
Br6 -0.01906 -0.04701 0.02410
Br7 -0.00297 -0.01685 0.00611
Br8 0.00297 0.01685 -0.00611
Br9 0.01015 -0.00600 0.01050
Br10 -0.01015 0.00600 -0.01050
Br11 0.00261 0.00725 0.00446
Br12 -0.00261 -0.00725 -0.00446
Br13 -0.00464 0.03805 0.00901
Br14 -0.00033 0.04107 0.00689
Br15 0.00279 -0.03955 -0.01627
Br16 -0.00065 -0.03960 -0.00474
Br17 -0.00668 -0.00458 -0.00395
Br18 -0.00442 -0.00775 -0.01336
Br19 -0.00279 0.03955 0.01627
Br20 0.00065 0.03960 0.00474
Br21 0.00464 -0.03805 -0.00901
Br22 0.00033 -0.04107 -0.00689
Sm1 0.00608 0.01424 -0.00728
Sm2 -0.00608 -0.01424 0.00728
Sm3 -0.00678 -0.00330 0.00931
Sm4 0.00678 0.00330 -0.00931
Sm5 0.00506 -0.06664 0.02374
Sm6 0.00356 -0.00678 0.03732
Sm7 -0.00356 0.00678 -0.03732
Sm8 -0.00506 0.06664 -0.02374
Au1 -0.00736 0.00543 0.05088
Au2 0.04522 0.03657 -0.06030
Au3 -0.01664 0.08232 -0.05777
Au4 0.00736 -0.00543 -0.05088
Au5 -0.04522 -0.03657 0.06030
Au6 0.01664 -0.08232 0.05777

strain xz +2%
stress -0.0659 -0.0668 -0.1167 0.0125 0.4792 -0.0260
ε∞ 5.401741 5.830698 4.629308 -0.090712 -0.139071 -0.135645
Br1 -0.01610 -0.00353 -0.03162
Br2 -0.01549 -0.00247 -0.03746
Br3 -0.00420 0.00901 -0.07526
Br4 0.00420 -0.00901 0.07526
Br5 -0.05115 -0.03343 0.00793
Br6 0.05115 0.03343 -0.00793
Br7 0.03878 0.00227 0.04453
Br8 -0.03878 -0.00227 -0.04453
Br9 0.02230 -0.00428 -0.03856
Br10 -0.02230 0.00428 0.03856
Br11 -0.00998 -0.00536 0.02927
Br12 0.00998 0.00536 -0.02927
Br13 0.00696 0.00876 -0.07071
Br14 -0.03444 0.00170 -0.05076
Br15 -0.01156 -0.00374 0.08079
Br16 0.03635 -0.00246 0.04454
Br17 0.01610 0.00353 0.03162
Br18 0.01549 0.00247 0.03746
Br19 0.01156 0.00374 -0.08079
Br20 -0.03635 0.00246 -0.04454
Br21 -0.00696 -0.00876 0.07071
Br22 0.03444 -0.00170 0.05076
Sm1 -0.07054 -0.00800 0.03406
Sm2 0.07054 0.00800 -0.03406
Sm3 0.06628 0.00641 -0.03602
Sm4 -0.06628 -0.00641 0.03602
Sm5 0.03815 -0.01533 -0.04927
Sm6 0.04933 0.02633 -0.06314
Sm7 -0.04933 -0.02633 0.06314
Sm8 -0.03815 0.01533 0.04927
Au1 -0.01683 0.01634 0.00613
Au2 0.04389 -0.01866 -0.02647
Au3 -0.11645 0.02932 -0.01894
Au4 0.01683 -0.01634 -0.00613
Au5 -0.04389 0.01866 0.02647
Au6 0.11645 -0.02932 0.01894

strain xz -2%
stress 0.0141 0.0230 0.0635 -0.0100 -0.4753 0.0272
ε∞ 5.491912 5.861507 4.627402 -0.095288 -0.198974 -0.121820
Br1 0.02322 0.00303 0.03277
Br2 0.02295 0.00229 0.03825
Br3 0.01623 -0.00503 0.07509
Br4 -0.01623 0.00503 -0.07509
Br5 0.04884 0.02925 -0.00246
Br6 -0.04884 -0.02925 0.00246
Br7 -0.04283 -0.00110 -0.04404
Br8 0.04283 0.00110 0.04404
Br9 -0.01496 0.00538 0.04001
Br10 0.01496 -0.00538 -0.04001
Br11 0.00297 0.00637 -0.03071
Br12 -0.00297 -0.00637 0.03071
Br13 -0.00070 -0.00864 0.07055
Br14 0.03954 -0.00261 0.05063
Br15 0.00606 0.00450 -0.08109
Br16 -0.04131 0.00249 -0.04492
Br17 -0.02322 -0.00303 -0.03277
Br18 -0.02295 -0.00229 -0.03825
Br19 -0.00606 -0.00450 0.08109
Br20 0.04131 -0.00249 0.04492
Br21 0.00070 0.00864 -0.07055
Br22 -0.03954 0.00261 -0.05063
Sm1 0.07363 0.01037 -0.03904
Sm2 -0.07363 -0.01037 0.03904
Sm3 -0.06842 -0.00890 0.04012
Sm4 0.06842 0.00890 -0.04012
Sm5 -0.03203 0.01288 0.05981
Sm6 -0.04248 -0.02555 0.07501
Sm7 0.04248 0.02555 -0.07501
Sm8 0.03203 -0.01288 -0.05981
Au1 0.01139 -0.01191 -0.00238
Au2 -0.04398 0.00888 0.02751
Au3 0.11909 -0.02630 0.01658
Au4 -0.01139 0.01191 0.00238
Au5 0.04398 -0.00888 -0.02751
Au6 -0.11909 0.02630 -0.01658

strain xy +2%
stress -0.0996 0.0734 -0.0144 -0.0347 -0.0234 0.6900
ε∞ 5.433223 5.867127 4.628221 -0.089676 -0.172980 -0.102684
Br1 0.00501 -0.08080 -0.00084
Br2 0.00515 -0.08208 0.00000
Br3 0.00096 -0.09699 -0.00277
Br4 -0.00096 0.09699 0.00277
Br5 0.03684 -0.07497 -0.02854
Br6 -0.03684 0.07497 0.02854
Br7 -0.01433 0.12011 -0.00074
Br8 0.01433 -0.12011 0.00074
Br9 0.01264 -0.08569 -0.01084
Br10 -0.01264 0.08569 0.01084
Br11 -0.00441 0.08777 -0.00952
Br12 0.00441 -0.08777 0.00952
Br13 0.00387 -0.07928 0.00125
Br14 0.01640 -0.12315 0.00814
Br15 -0.00317 0.07225 0.00080
Br16 -0.01606 0.12019 -0.00621
Br17 -0.00501 0.08080 0.00084
Br18 -0.00515 0.08208 0.00000
Br19 0.00317 -0.07225 -0.00080
Br20 0.01606 -0.12019 0.00621
Br21 -0.00387 0.07928 -0.00125
Br22 -0.01640 0.12315 -0.00814
Sm1 0.01095 -0.01901 -0.00031
Sm2 -0.01095 0.01901 0.00031
Sm3 -0.00539 0.02183 -0.00242
Sm4 0.00539 -0.02183 0.00242
Sm5 -0.01590 0.04410 -0.01885
Sm6 0.02331 -0.00453 0.01604
Sm7 -0.02331 0.00453 -0.01604
Sm8 0.01590 -0.04410 0.01885
Au1 -0.14758 0.01114 0.01531
Au2 0.04174 0.02333 -0.02909
Au3 -0.01699 0.08288 0.00797
Au4 0.14758 -0.01114 -0.01531
Au5 -0.04174 -0.02333 0.02909
Au6 0.01699 -0.08288 -0.00797

strain xy -2%
stress 0.0201 -0.1655 -0.0282 0.0397 0.0299 -0.6930
ε∞ 5.461245 5.828580 4.627293 -0.095836 -0.163879 -0.154567
Br1 0.00036 0.08166 0.00342
Br2 0.00003 0.08312 0.00272
Br3 0.00193 0.09688 0.00156
Br4 -0.00193 -0.09688 -0.00156
Br5 -0.02609 0.07519 0.03721
Br6 0.02609 -0.07519 -0.03721
Br7 -0.00271 -0.12318 -0.00237
Br8 0.00271 0.12318 0.00237
Br9 -0.00055 0.08556 0.00731
Br10 0.00055 -0.08556 -0.00731
Br11 -0.00522 -0.09038 0.01221
Br12 0.00522 0.09038 -0.01221
Br13 0.00766 0.08087 -0.00529
Br14 0.00171 0.12480 -0.00299
Br15 -0.00767 -0.07329 0.00331
Br16 -0.00145 -0.12258 0.00056
Br17 -0.00036 -0.08166 -0.00342
Br18 -0.00003 -0.08312 -0.00272
Br19 0.00767 0.07329 -0.00331
Br20 0.00145 0.12258 -0.00056
Br21 -0.00766 -0.08087 0.00529
Br22 -0.00171 -0.12480 0.00299
Sm1 -0.00269 0.02112 0.01224
Sm2 0.00269 -0.02112 -0.01224
Sm3 -0.00250 -0.02445 -0.00959
Sm4 0.00250 0.02445 0.00959
Sm5 0.00964 -0.04491 0.00949
Sm6 -0.02649 0.00205 -0.01863
Sm7 0.02649 -0.00205 0.01863
Sm8 -0.00964 0.04491 -0.00949
Au1 0.15082 -0.01049 -0.01387
Au2 -0.04217 -0.03844 0.03426
Au3 0.00294 -0.09551 -0.00510
Au4 -0.15082 0.01049 0.01387
Au5 0.04217 0.03844 -0.03426
Au6 -0.00294 0.09551 0.00510
```

For the strain xx, ε∞ xx has the slope (5.463261 − 5.429119)/0.02 = 1.7071. The slope of the inverse is −ε∞⁻¹ (slope) ε∞⁻¹. Here and for the indices, ε∞ is the unstrained one of the permittivity's run, from a mesh of 4×4×2, whose xx, yy, zz, yz, xz and xy are 5.5406, 5.9457, 4.7001, -0.1141, -0.1882, -0.1374. With the light's pairs xx, yy, zz, yz, xz and xy as rows and the strains as columns, and averaged over the symmetry, p with the atoms held is:

```
-0.056   0.026   0.002   0.026   0.070   0.021
 0.106   0.164   0.032   0.022   0.022  -0.029
 0.118   0.111   0.136  -0.002  -0.007  -0.001
 0.003   0.010   0.004  -0.011  -0.005  -0.008
 0.026   0.009   0.007   0.000  -0.055   0.008
-0.036   0.042   0.003   0.007   0.012  -0.040
```

The strain's forces shift the atoms by the inverse of the force constants times those forces, and the Raman tensors turn the shifts into a further change of ε∞, 4π/V times their product. That adds:

```
 0.074  -0.011   0.181   0.034  -0.067  -0.107
-0.005  -0.030   0.031  -0.004   0.010   0.009
 0.099   0.049   0.076   0.003  -0.009   0.015
 0.003  -0.015   0.002   0.020   0.005   0.008
 0.026   0.014   0.045   0.006   0.003  -0.024
 0.014  -0.019   0.003   0.000   0.003  -0.023
```

So the whole tensor is:

```
 0.019   0.014   0.184   0.060   0.004  -0.086
 0.100   0.134   0.062   0.018   0.033  -0.021
 0.218   0.160   0.212   0.001  -0.016   0.014
 0.006  -0.005   0.006   0.009   0.000   0.001
 0.052   0.023   0.051   0.006  -0.051  -0.015
-0.022   0.023   0.006   0.007   0.014  -0.063
```

The strain yy was repeated from a mesh of 4×4×2, which returned these values of ε∞ for its two senses:

```
5.537473 5.883655 4.676139 -0.114323 -0.189020 -0.149560
5.546575 6.014967 4.725793 -0.113934 -0.187553 -0.123726
```

Its largest entry is p₃₁ = 0.218. The tests of the frequencies move the ions' part by up to 0.0003, and an error of 14% in every Raman tensor, half of the largest change that the finer mesh made in a tensor's square, by up to 0.0259. That repeat moves its column by up to 0.0239. In quadrature, and rounded up, that is ±0.036. The cutoff and the size of the strains weren't tested.

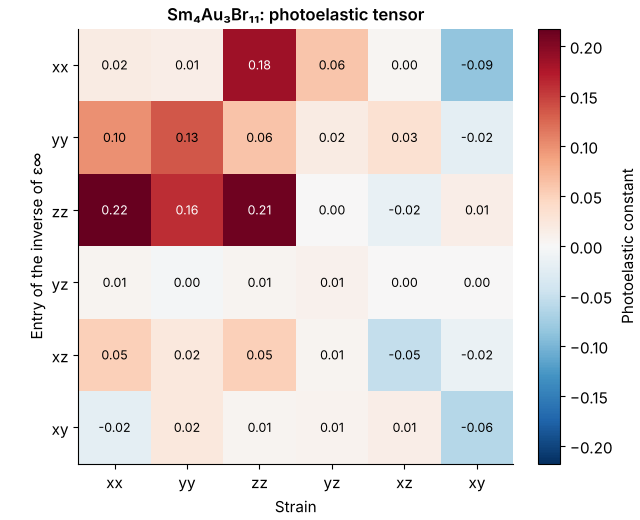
The photoelastic constants of polymorph S6 of Sm4Au3Br11, with the atoms free: the change of each entry of the inverse of ε∞ for each strain.

The same stresses and forces give the elastic constants in GPa, with the atoms free:

```
33.4  15.2  13.1  -3.5  -0.9   0.6
15.2  59.8  24.2   1.4  -4.7  -5.3
13.1  24.2  56.5  -1.4  -9.6   2.4
-3.5   1.4  -1.4  17.1  -0.2  -4.4
-0.9  -4.7  -9.6  -0.2   7.1  -0.6
 0.6  -5.3   2.4  -4.4  -0.6   3.1
```

Their inverse gives the strains for a pressure of 1 GPa as -2.1872, -1.0938, -1.1979, -1.2455, -2.9218, -2.9519%. Through p, ε∞ then changes by 0.03565, 0.17814 and 0.19849 along x, y and z, and over 2n that is 0.00757, 0.03653 and 0.04578 in the index for each GPa.

Sound bends light in proportion to n⁶p²/ρv³. The density ρ is 6524 kg/m³, and the speed v of a compression along each axis, taken as √(C/ρ) with that axis's own constant, is 2263, 3028 and 2943 m/s. With the light's polarisation as rows and the sound's direction as columns, the figures in 10⁻¹⁵ s³/kg are:

```
 0.78   0.19  34.49
27.91  20.98   4.93
64.99  14.74  28.07
```

That leaves out the coupling to shear waves along an axis of low symmetry.

The error bars are numerical, and rounded up. They leave out the functional's own error, which is usually the larger, and all effects of temperature.

These are this log's own runs. The modes and the unstrained crystal's tensors are from those of the earlier logs, whose wall times name their builds.

```
Our DFT code, r²SCAN+rVV10 with spin, the stress and forces of a strained cell: 36 atoms (P-1 at rest), 5×4×2 k-points, 500 eV, 10 s (median of 12 runs) on one NVIDIA H100 GPU
Our DFT code, HSE06 with spin, ε∞ of a strained cell: 36 atoms (P-1 at rest), 3×3×1 k-points, 500 eV, 3.9 min (median of 12 runs) on one NVIDIA H100 GPU
Our DFT code, HSE06 with spin, ε∞ of a strained cell, from a finer mesh: 36 atoms (P-1 at rest), 4×4×2 k-points, 500 eV, 19.7 min (median of 2 runs) on one NVIDIA H100 GPU
```
